# Inelastic neutron scattering: K2TlAgHg2Sb6O18, polymorph F1-3

The nominal charges in K2TlAgHg2Sb6O18 are K +1, Tl +1, Ag +1, Hg +1, Sb +5 and O -2.

The phonons here are calculated in the learned interatomic potential that was used for the structure search.

A neutron that creates a phonon loses that phonon's energy, so the scattering at each momentum transfer Q maps the spectrum. For one mode of angular frequency ω and eigenvector e, the strength is |Σ b·exp(−Q·U·Q/2)·(Q·e)/√m|²·(n + 1)·ħ/(2ω). Σ runs over the primitive cell's N atoms, b is the natural element's coherent scattering length in pymatgen's table, U the atom's mean square displacement, m its mass and n the mode's occupation. The dynamical matrix is taken at Q with the atoms' positions in its phases, so e already holds the phase factor through which the atoms interfere. S(Q, E) is the sum of the strengths in an energy bin, averaged over the directions of Q, and divided by N and by the bin's width. Modes under 0.1 THz are left out.

## Polymorph F1-3

The phonons are the learned potential's, from a supercell of 3120 atoms. In each of 40 shells of Q, 0.25 1/Å thick, 100 vectors were drawn at random. The table gives S(Q, E) in thousandths of fm² per meV and atom, averaged over ranges of Q in 1/Å. Empty rows are skipped. Below the optical modes the scattering comes from few of the vectors, and is the least sure. Warming fills the low modes, but its thermal factor also weakens every one-phonon line, so the warm spectrum can lie under the cold one at high energies.

| Energy (meV) | 20 K, Q 0 to 2 | 20 K, Q 2 to 4 | 20 K, Q 4 to 6 | 20 K, Q 6 to 8 | 20 K, Q 8 to 10 | 300 K, Q 2 to 10 |
| --- | --- | --- | --- | --- | --- | --- |
| 0.0 to 2.6 | 0.1 | 1.9 | 6.0 | 6.7 | 26.1 | 69.8 |
| 2.6 to 5.2 | 5.9 | 61.7 | 153.3 | 283.5 | 430.3 | 615.0 |
| 5.2 to 7.8 | 3.4 | 32.3 | 79.3 | 152.3 | 227.8 | 271.2 |
| 7.8 to 10.4 | 1.5 | 16.0 | 36.7 | 73.4 | 106.5 | 114.9 |
| 10.4 to 13.0 | 1.8 | 16.8 | 40.9 | 82.2 | 114.3 | 115.2 |
| 13.0 to 15.6 | 1.1 | 12.8 | 31.0 | 56.3 | 75.5 | 72.8 |
| 15.6 to 18.2 | 0.9 | 12.4 | 28.8 | 54.8 | 72.9 | 67.5 |
| 18.2 to 20.8 | 0.9 | 12.6 | 30.1 | 60.0 | 78.1 | 64.5 |
| 20.8 to 23.4 | 1.2 | 15.1 | 38.1 | 74.7 | 100.5 | 73.1 |
| 23.4 to 26.0 | 1.2 | 14.9 | 37.4 | 71.8 | 97.9 | 68.0 |
| 26.0 to 28.6 | 1.1 | 11.9 | 29.4 | 58.0 | 79.0 | 52.6 |
| 28.6 to 31.2 | 1.1 | 9.2 | 25.5 | 48.1 | 65.7 | 41.3 |
| 31.2 to 33.8 | 1.7 | 13.5 | 33.5 | 61.4 | 93.2 | 53.4 |
| 33.8 to 36.4 | 1.5 | 13.1 | 32.8 | 58.5 | 92.6 | 51.2 |
| 36.4 to 39.0 | 1.3 | 11.4 | 28.7 | 51.7 | 80.8 | 44.3 |
| 39.0 to 41.6 | 0.7 | 6.4 | 16.2 | 29.1 | 44.5 | 24.2 |
| 41.6 to 44.2 | 0.7 | 6.9 | 17.1 | 31.3 | 44.8 | 24.4 |
| 44.2 to 46.8 | 0.4 | 2.7 | 7.1 | 12.7 | 17.3 | 9.6 |
| 46.8 to 49.4 | 0.6 | 3.9 | 11.9 | 21.1 | 29.2 | 15.7 |
| 49.4 to 52.0 | 1.7 | 9.8 | 27.9 | 45.8 | 71.6 | 36.3 |
| 52.0 to 54.6 | 1.9 | 10.5 | 27.8 | 49.5 | 73.7 | 37.5 |
| 54.6 to 57.2 | 1.5 | 8.6 | 21.2 | 37.9 | 55.1 | 28.3 |
| 57.2 to 59.8 | 0.5 | 2.9 | 6.6 | 13.0 | 20.3 | 9.7 |
| 59.8 to 62.4 | 0.7 | 3.8 | 9.4 | 17.1 | 26.6 | 12.7 |
| 62.4 to 64.9 | 2.0 | 6.9 | 17.9 | 31.8 | 50.9 | 23.9 |
| 64.9 to 67.5 | 0.4 | 1.4 | 3.8 | 6.4 | 10.2 | 4.8 |
| 70.1 to 72.7 | 0.0 | 0.3 | 0.7 | 1.1 | 1.3 | 0.7 |
| 72.7 to 75.3 | 0.2 | 2.7 | 7.1 | 12.8 | 17.4 | 9.0 |
| 75.3 to 77.9 | 0.1 | 2.9 | 8.0 | 13.1 | 19.0 | 9.7 |
| 77.9 to 80.5 | 0.1 | 2.9 | 7.9 | 13.4 | 19.4 | 9.7 |
| 80.5 to 83.1 | 0.1 | 2.3 | 6.8 | 12.1 | 18.4 | 8.7 |
| 83.1 to 85.7 | 0.2 | 2.8 | 7.0 | 12.8 | 20.8 | 9.6 |
| 85.7 to 88.3 | 0.3 | 2.6 | 6.6 | 12.4 | 18.8 | 8.8 |
| 88.3 to 90.9 | 0.4 | 2.9 | 7.5 | 13.3 | 22.1 | 10.0 |
| 90.9 to 93.5 | 0.6 | 2.6 | 8.1 | 13.7 | 21.6 | 10.0 |
| 93.5 to 96.1 | 0.5 | 1.9 | 5.3 | 9.2 | 15.4 | 6.9 |
| 96.1 to 98.7 | 0.3 | 1.4 | 3.4 | 5.5 | 8.8 | 4.1 |
| 98.7 to 101.3 | 0.2 | 1.1 | 3.1 | 4.8 | 8.8 | 3.8 |
| 101.3 to 103.9 | 0.7 | 2.2 | 6.2 | 11.1 | 17.9 | 8.1 |
| 103.9 to 106.5 | 1.3 | 3.7 | 9.3 | 17.6 | 29.5 | 12.9 |
| 106.5 to 109.1 | 0.2 | 0.7 | 1.8 | 3.2 | 4.8 | 2.2 |

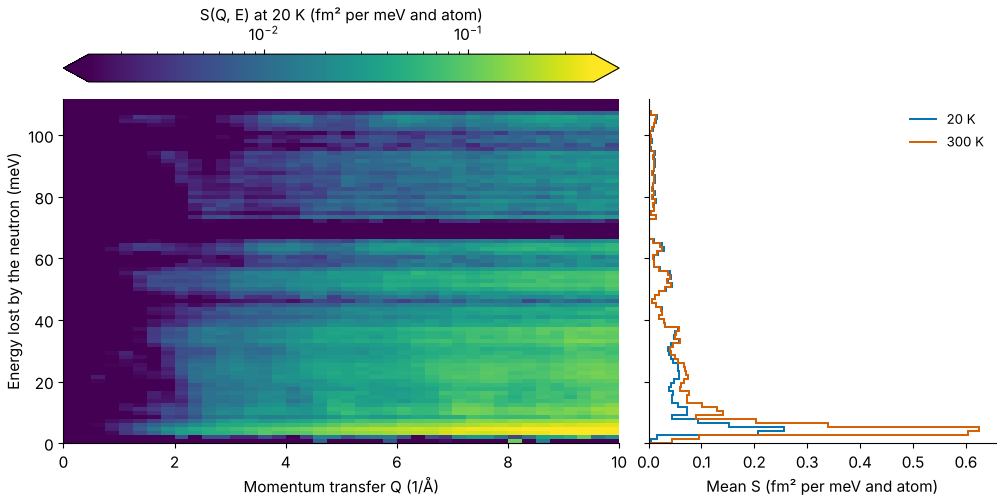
The coherent one-phonon scattering by a powder of F1-3 at 20 K (left, on a logarithmic scale), and its mean over Q from 2 to 10 1/Å at two temperatures (right). The speckle comes from sampling 100 vectors in each shell of Q.

These are the peaks of the mean spectrum at 20 K. A peak is a bin, 1.30 meV wide, that stands over three combined standard errors above the dip between it and any higher one. The search starts after the first bin that lies wholly above 0.1 THz, and at most the ten highest are listed.

| Energy (meV) | THz | S (fm² per meV and atom) | Standard error of S over ten batches of directions |
| --- | --- | --- | --- |
| 4.5 | 1.10 | 0.2566 | ±0.0030 |
| 11.0 | 2.67 | 0.0719 | ±0.0009 |
| 21.4 | 5.18 | 0.0571 | ±0.0006 |
| 33.1 | 8.01 | 0.0575 | ±0.0011 |
| 37.0 | 8.95 | 0.0551 | ±0.0006 |
| 42.2 | 10.21 | 0.0253 | ±0.0006 |
| 51.3 | 12.41 | 0.0446 | ±0.0006 |
| 53.9 | 13.03 | 0.0433 | ±0.0007 |
| 63.0 | 15.23 | 0.0289 | ±0.0005 |
| 105.9 | 25.60 | 0.0163 | ±0.0004 |

## Limits

As a test, six supercells were drawn from the harmonic phonons' own distribution of displacements, with zero-point motion. This is the rms force that the harmonic constants miss in them, as a share of the whole, at the first of 100, 300 and 600 K where it passes 40%. The test's supercell is smaller than the phonons', and has harmonic constants of its own. A large share need not shift an element's mean frequency much.

| T (K) | All atoms of F1-3 | O | K | Ag | Sb | Hg | Tl |
| --- | --- | --- | --- | --- | --- | --- | --- |
| 300 | 21% | 18% | 29% | 43% | 21% | 52% | 42% |

The bars cover the sampling alone. Incoherent scattering, absorption, scattering by several phonons and the modes' widths are left out, as is which Q and E an instrument can reach. For Hg in F1-3 52% of the rms force isn't harmonic at 300 K, so that element's motion is rough from there. No separate long-range electric term is added to the phonons, so the splitting of longitudinal from transverse optical modes is missing at Γ and rough near it. Neutrons are strongly absorbed by natural Hg, and that absorption is left out.
